# Raman spectra of a single crystal: ZrTa2In3F23, polymorph F2

The nominal charges in ZrTa2In3F23 are Zr +4, Ta +5, In +3 and F -1.

The state of this polymorph that was run is F2-1.

The modes are from r²SCAN+rVV10, and the response to a field from r²SCAN, in our DFT code.

A single crystal shows a mode's Raman tensor entry by entry. With the laser polarised along i and the analyser along j, a line's area goes as the square of the entry ij, summed over a degenerate mode's partners, times (ν₀ − ν)⁴ (n + 1)/ν, as in a powder. The tensors are those calculated for the Raman spectrum, in the Cartesian axes of the relaxed cell, and are printed in its log.

The largest area is that of the mode at 747 cm⁻¹ (A) in the geometry zz, where the squared entry is 4.6565 Å⁴/amu. With that as 100, at 532 nm and 300 K, the areas are:

| cm⁻¹ | Symmetry | xx | yy | zz | yz | xz | xy |
| --- | --- | --- | --- | --- | --- | --- | --- |
| 37.3 | A | 0.1 | 7.2 | 1.5 | 3.5 | 0.1 | 0.0 |
| 38.3 | A | 1.3 | 0.1 | 4.0 | 0.8 | 0.1 | 0.0 |
| 42.3 | A | 1.1 | 0.1 | 0.1 | 0.1 | 8.3 | 0.1 |
| 45.5 | A | 0.1 | 2.4 | 1.3 | 0.0 | 0.2 | 0.6 |
| 46.2 | A | 0.8 | 0.4 | 18.5 | 1.4 | 4.5 | 0.1 |
| 48.8 | A | 2.2 | 3.3 | 75.5 | 0.0 | 0.1 | 0.1 |
| 54.5 | A | 0.1 | 0.3 | 2.0 | 0.0 | 0.6 | 0.0 |
| 55.5 | A | 0.5 | 3.0 | 1.2 | 3.1 | 0.2 | 1.1 |
| 57.2 | A | 6.9 | 0.4 | 38.6 | 0.3 | 0.2 | 0.1 |
| 60.3 | A | 0.1 | 0.1 | 0.1 | 0.2 | 0.0 | 0.1 |
| 65.1 | A | 2.3 | 0.2 | 3.1 | 1.1 | 0.4 | 0.0 |
| 66.0 | A | 0.3 | 5.8 | 2.7 | 0.6 | 0.0 | 0.1 |
| 70.3 | A | 0.1 | 0.7 | 0.1 | 1.7 | 0.1 | 0.0 |
| 71.5 | A | 2.7 | 0.3 | 0.1 | 0.1 | 0.3 | 0.0 |
| 74.0 | A | 2.6 | 0.0 | 0.4 | 1.7 | 0.0 | 0.3 |
| 76.3 | A | 0.4 | 0.7 | 0.4 | 0.0 | 0.1 | 0.1 |
| 77.3 | A | 0.3 | 0.0 | 0.1 | 0.1 | 0.3 | 0.1 |
| 78.9 | A | 0.1 | 1.9 | 0.0 | 0.0 | 0.2 | 0.0 |
| 81.4 | A | 1.4 | 0.7 | 0.5 | 0.0 | 0.0 | 0.4 |
| 84.1 | A | 2.4 | 4.8 | 9.4 | 0.9 | 0.1 | 0.1 |
| 86.9 | A | 0.2 | 0.3 | 2.8 | 0.0 | 0.2 | 1.2 |
| 88.7 | A | 0.2 | 4.3 | 0.9 | 0.0 | 0.0 | 0.0 |
| 91.8 | A | 0.4 | 1.4 | 0.0 | 0.4 | 1.5 | 0.5 |
| 93.2 | A | 1.0 | 3.1 | 2.7 | 0.0 | 0.5 | 0.1 |
| 97.8 | A | 3.5 | 0.2 | 0.5 | 1.2 | 0.0 | 0.1 |
| 101.5 | A | 0.1 | 0.7 | 0.9 | 0.5 | 0.0 | 0.1 |
| 103.1 | A | 0.1 | 2.6 | 1.3 | 0.0 | 1.2 | 0.1 |
| 104.2 | A | 0.1 | 7.0 | 4.4 | 0.3 | 0.4 | 0.6 |
| 105.2 | A | 4.3 | 3.4 | 0.9 | 0.0 | 0.0 | 1.6 |
| 108.4 | A | 0.0 | 6.4 | 0.3 | 0.1 | 0.0 | 0.0 |
| 111.4 | A | 0.5 | 1.6 | 1.7 | 0.8 | 0.0 | 0.1 |
| 112.8 | A | 3.4 | 2.9 | 2.5 | 0.7 | 0.8 | 0.2 |
| 115.3 | A | 1.3 | 0.0 | 0.1 | 0.7 | 0.3 | 0.3 |
| 118.0 | A | 0.0 | 1.4 | 0.1 | 0.3 | 0.0 | 0.0 |
| 120.7 | A | 0.4 | 4.3 | 3.2 | 0.8 | 0.0 | 0.0 |
| 125.2 | A | 0.2 | 0.1 | 0.0 | 0.6 | 0.2 | 2.4 |
| 125.7 | A | 8.3 | 0.1 | 0.1 | 0.4 | 0.5 | 0.7 |
| 128.3 | A | 0.0 | 3.8 | 0.0 | 0.6 | 0.0 | 0.1 |
| 132.5 | A | 4.4 | 0.3 | 4.4 | 0.0 | 0.0 | 0.0 |
| 134.2 | A | 0.0 | 0.1 | 0.1 | 0.9 | 0.1 | 0.0 |
| 137.0 | A | 2.9 | 1.6 | 2.0 | 0.0 | 0.4 | 0.1 |
| 138.8 | A | 3.0 | 0.0 | 0.0 | 1.9 | 1.8 | 1.9 |
| 140.1 | A | 0.0 | 0.3 | 0.1 | 0.0 | 1.0 | 0.3 |
| 143.0 | A | 0.1 | 1.0 | 9.6 | 0.0 | 0.0 | 0.5 |
| 145.1 | A | 0.2 | 6.6 | 0.5 | 0.0 | 0.0 | 1.8 |
| 148.3 | A | 3.2 | 0.3 | 0.5 | 0.0 | 0.0 | 0.0 |
| 150.3 | A | 0.4 | 2.6 | 5.6 | 0.6 | 0.0 | 1.4 |
| 150.9 | A | 3.3 | 2.1 | 3.2 | 0.7 | 0.8 | 0.0 |
| 155.9 | A | 2.5 | 0.1 | 10.2 | 0.3 | 0.3 | 0.9 |
| 158.0 | A | 0.1 | 0.0 | 0.0 | 1.3 | 0.0 | 0.0 |
| 160.7 | A | 1.8 | 0.7 | 0.2 | 0.0 | 0.1 | 0.0 |
| 162.8 | A | 14.7 | 3.2 | 4.2 | 0.6 | 0.0 | 0.0 |
| 164.7 | A | 14.3 | 0.4 | 8.0 | 0.0 | 0.2 | 2.1 |
| 166.9 | A | 0.0 | 0.1 | 0.9 | 0.1 | 0.1 | 2.0 |
| 168.6 | A | 0.3 | 4.1 | 0.1 | 0.4 | 0.2 | 0.3 |
| 172.5 | A | 0.7 | 0.0 | 0.8 | 0.8 | 0.3 | 0.1 |
| 175.3 | A | 2.0 | 0.0 | 1.2 | 0.4 | 1.1 | 0.1 |
| 175.5 | A | 2.7 | 0.4 | 1.9 | 0.9 | 0.0 | 1.5 |
| 178.8 | A | 0.1 | 0.1 | 0.2 | 2.8 | 0.5 | 0.4 |
| 180.7 | A | 0.1 | 0.0 | 1.0 | 0.0 | 0.0 | 0.0 |
| 184.9 | A | 0.2 | 0.3 | 0.4 | 0.3 | 0.2 | 0.5 |
| 186.2 | A | 0.8 | 0.5 | 4.5 | 0.0 | 0.3 | 0.4 |
| 189.4 | A | 2.3 | 0.8 | 0.1 | 0.1 | 0.0 | 0.1 |
| 191.3 | A | 7.4 | 0.0 | 0.6 | 0.1 | 0.0 | 0.2 |
| 193.0 | A | 1.2 | 1.2 | 0.4 | 0.1 | 0.0 | 0.0 |
| 195.6 | A | 0.0 | 0.9 | 0.2 | 0.0 | 0.0 | 0.0 |
| 197.5 | A | 4.4 | 5.8 | 1.1 | 1.1 | 0.6 | 0.8 |
| 202.1 | A | 0.3 | 1.4 | 0.0 | 0.0 | 0.2 | 1.2 |
| 206.9 | A | 0.6 | 2.9 | 0.8 | 0.4 | 1.6 | 2.3 |
| 211.3 | A | 4.7 | 4.4 | 0.5 | 0.3 | 0.0 | 0.0 |
| 212.0 | A | 2.4 | 0.4 | 0.5 | 0.3 | 0.1 | 0.8 |
| 215.1 | A | 0.1 | 1.4 | 0.2 | 0.1 | 0.0 | 0.4 |
| 216.8 | A | 0.9 | 0.0 | 0.0 | 0.2 | 0.3 | 0.4 |
| 219.2 | A | 7.5 | 1.7 | 0.6 | 0.1 | 0.0 | 0.0 |
| 222.1 | A | 0.0 | 4.5 | 3.3 | 0.2 | 0.0 | 1.0 |
| 225.1 | A | 4.1 | 0.3 | 0.0 | 0.1 | 0.8 | 0.1 |
| 226.7 | A | 2.0 | 0.7 | 2.1 | 2.7 | 1.0 | 3.0 |
| 229.6 | A | 8.7 | 6.9 | 0.2 | 0.2 | 1.4 | 0.0 |
| 230.8 | A | 1.4 | 4.8 | 1.4 | 0.4 | 0.0 | 0.2 |
| 233.7 | A | 4.3 | 0.2 | 6.3 | 0.1 | 0.2 | 0.0 |
| 238.4 | A | 3.0 | 2.2 | 0.4 | 0.3 | 0.8 | 0.2 |
| 240.3 | A | 0.4 | 3.6 | 0.4 | 0.0 | 0.5 | 0.3 |
| 242.5 | A | 0.3 | 0.7 | 0.5 | 0.0 | 0.5 | 0.7 |
| 244.0 | A | 7.3 | 4.4 | 13.1 | 0.1 | 0.3 | 0.1 |
| 246.2 | A | 15.1 | 4.7 | 4.3 | 0.6 | 3.0 | 0.1 |
| 247.2 | A | 0.0 | 8.8 | 0.2 | 0.0 | 0.8 | 2.3 |
| 253.6 | A | 3.7 | 6.5 | 4.7 | 0.1 | 0.7 | 0.0 |
| 257.8 | A | 1.0 | 0.3 | 0.1 | 1.9 | 1.3 | 0.0 |
| 260.0 | A | 3.3 | 1.0 | 0.9 | 0.0 | 1.7 | 0.2 |
| 264.1 | A | 0.6 | 0.1 | 2.9 | 0.0 | 0.0 | 0.6 |
| 268.2 | A | 1.1 | 1.3 | 3.0 | 0.1 | 0.0 | 0.8 |
| 270.5 | A | 0.6 | 11.1 | 2.3 | 0.0 | 2.2 | 2.8 |
| 271.8 | A | 0.5 | 0.0 | 0.2 | 0.0 | 4.4 | 1.8 |
| 276.3 | A | 0.2 | 2.8 | 4.3 | 1.7 | 0.0 | 1.0 |
| 276.9 | A | 0.4 | 1.1 | 0.0 | 0.3 | 1.9 | 0.1 |
| 278.8 | A | 0.0 | 5.3 | 0.9 | 1.4 | 0.0 | 0.4 |
| 279.7 | A | 0.5 | 6.3 | 3.3 | 3.3 | 0.1 | 0.3 |
| 282.8 | A | 0.5 | 1.6 | 4.8 | 0.4 | 0.2 | 4.6 |
| 285.7 | A | 19.2 | 9.6 | 6.6 | 0.1 | 1.4 | 1.4 |
| 288.2 | A | 7.0 | 1.5 | 0.3 | 3.9 | 4.7 | 0.1 |
| 290.9 | A | 0.5 | 0.3 | 2.4 | 2.0 | 3.4 | 5.2 |
| 292.6 | A | 0.0 | 1.1 | 0.3 | 0.0 | 0.1 | 0.0 |
| 293.5 | A | 0.9 | 7.0 | 4.7 | 1.1 | 5.1 | 2.8 |
| 298.4 | A | 6.0 | 0.7 | 0.1 | 0.3 | 0.9 | 0.1 |
| 300.4 | A | 15.1 | 1.5 | 0.6 | 3.9 | 0.3 | 0.1 |
| 301.8 | A | 1.0 | 10.1 | 0.2 | 0.0 | 2.3 | 0.0 |
| 303.1 | A | 6.1 | 0.9 | 1.6 | 0.1 | 0.6 | 1.9 |
| 305.0 | A | 0.0 | 0.8 | 0.7 | 0.3 | 0.2 | 0.1 |
| 306.6 | A | 4.1 | 3.6 | 1.2 | 0.1 | 0.0 | 0.2 |
| 309.8 | A | 1.1 | 3.2 | 4.8 | 2.2 | 1.6 | 1.0 |
| 311.4 | A | 1.1 | 1.4 | 16.5 | 0.0 | 0.1 | 0.5 |
| 313.7 | A | 2.3 | 3.3 | 0.4 | 0.1 | 0.3 | 4.8 |
| 323.3 | A | 0.6 | 1.1 | 7.0 | 0.4 | 0.2 | 0.1 |
| 325.5 | A | 0.0 | 0.3 | 5.9 | 0.7 | 0.5 | 1.1 |
| 329.5 | A | 0.3 | 0.2 | 0.0 | 0.3 | 0.0 | 0.1 |
| 333.5 | A | 0.4 | 4.1 | 1.5 | 0.2 | 1.1 | 0.4 |
| 338.0 | A | 12.8 | 1.8 | 0.9 | 1.9 | 0.0 | 0.4 |
| 344.4 | A | 4.3 | 2.4 | 18.6 | 1.0 | 0.1 | 0.1 |
| 353.8 | A | 2.5 | 1.3 | 0.6 | 0.2 | 0.3 | 0.2 |
| 357.6 | A | 1.7 | 0.6 | 0.2 | 0.0 | 0.1 | 0.1 |
| 372.3 | A | 0.5 | 0.9 | 0.0 | 0.6 | 1.3 | 0.7 |
| 375.2 | A | 0.7 | 1.1 | 0.3 | 0.7 | 0.9 | 0.0 |
| 381.2 | A | 1.2 | 0.7 | 0.1 | 0.8 | 0.4 | 0.3 |
| 406.2 | A | 0.5 | 0.9 | 1.5 | 0.0 | 0.7 | 0.2 |
| 414.9 | A | 0.1 | 0.1 | 2.2 | 0.4 | 1.6 | 0.4 |
| 422.9 | A | 0.1 | 1.4 | 0.9 | 2.8 | 0.0 | 0.1 |
| 431.5 | A | 0.8 | 0.0 | 0.0 | 0.7 | 0.3 | 0.1 |
| 435.6 | A | 0.2 | 0.5 | 0.8 | 0.3 | 0.0 | 0.1 |
| 437.2 | A | 0.9 | 0.4 | 0.7 | 0.2 | 0.0 | 0.0 |
| 442.2 | A | 0.7 | 3.6 | 4.7 | 0.0 | 0.1 | 0.0 |
| 448.4 | A | 6.5 | 2.8 | 7.8 | 0.3 | 1.8 | 0.8 |
| 456.3 | A | 8.0 | 1.5 | 1.4 | 0.0 | 0.0 | 0.1 |
| 460.2 | A | 0.2 | 0.2 | 0.7 | 0.2 | 0.1 | 0.1 |
| 465.6 | A | 0.1 | 1.3 | 1.0 | 0.4 | 0.9 | 0.1 |
| 471.2 | A | 0.6 | 0.0 | 0.0 | 0.0 | 0.6 | 0.5 |
| 472.8 | A | 0.0 | 0.0 | 0.0 | 0.1 | 0.3 | 0.1 |
| 481.9 | A | 0.5 | 0.5 | 1.5 | 0.7 | 0.0 | 0.0 |
| 483.7 | A | 1.4 | 3.5 | 5.1 | 0.0 | 0.0 | 0.6 |
| 487.0 | A | 0.4 | 0.8 | 0.0 | 0.0 | 0.2 | 0.1 |
| 491.1 | A | 4.0 | 2.5 | 0.6 | 1.2 | 0.1 | 0.0 |
| 492.4 | A | 2.3 | 6.3 | 8.1 | 0.5 | 0.1 | 0.0 |
| 497.0 | A | 6.5 | 0.5 | 2.1 | 0.0 | 0.0 | 0.2 |
| 504.5 | A | 1.2 | 0.0 | 1.6 | 0.0 | 0.0 | 0.0 |
| 509.9 | A | 0.4 | 2.0 | 0.7 | 0.2 | 0.3 | 1.2 |
| 513.3 | A | 3.0 | 0.8 | 3.4 | 0.0 | 0.0 | 1.2 |
| 523.9 | A | 2.0 | 5.1 | 5.3 | 0.1 | 0.2 | 0.2 |
| 525.7 | A | 0.1 | 0.0 | 0.2 | 0.0 | 0.0 | 0.2 |
| 534.6 | A | 3.2 | 0.7 | 1.4 | 0.0 | 0.2 | 0.0 |
| 538.9 | A | 0.0 | 0.0 | 0.0 | 0.0 | 0.0 | 0.6 |
| 545.4 | A | 0.3 | 0.0 | 0.0 | 0.2 | 0.0 | 0.1 |
| 555.6 | A | 0.2 | 1.5 | 0.3 | 0.0 | 0.6 | 0.0 |
| 588.2 | A | 1.9 | 0.7 | 0.1 | 0.0 | 0.0 | 0.0 |
| 596.7 | A | 3.1 | 1.7 | 0.1 | 0.0 | 0.0 | 0.0 |
| 610.2 | A | 0.0 | 0.0 | 0.4 | 0.2 | 0.0 | 0.0 |
| 616.8 | A | 0.7 | 0.2 | 0.7 | 0.1 | 0.0 | 0.0 |
| 618.6 | A | 4.4 | 1.2 | 0.3 | 0.5 | 0.6 | 0.2 |
| 629.9 | A | 0.0 | 0.0 | 0.0 | 0.1 | 0.0 | 0.1 |
| 634.0 | A | 1.4 | 0.1 | 1.1 | 0.0 | 1.3 | 0.0 |
| 636.0 | A | 1.5 | 0.1 | 0.0 | 0.0 | 0.0 | 0.1 |
| 643.0 | A | 0.8 | 1.6 | 0.9 | 2.9 | 0.2 | 1.2 |
| 653.1 | A | 0.0 | 0.1 | 0.0 | 0.0 | 0.1 | 0.2 |
| 671.6 | A | 1.3 | 4.3 | 0.0 | 5.1 | 1.6 | 1.6 |
| 678.1 | A | 3.8 | 0.0 | 0.5 | 0.0 | 2.0 | 1.9 |
| 683.2 | A | 2.6 | 1.0 | 0.1 | 0.0 | 1.1 | 0.2 |
| 688.3 | A | 0.3 | 0.0 | 2.5 | 0.1 | 1.6 | 1.0 |
| 694.0 | A | 10.5 | 5.4 | 0.2 | 0.5 | 2.5 | 0.5 |
| 710.9 | A | 8.2 | 4.8 | 23.6 | 0.4 | 0.0 | 0.2 |
| 716.4 | A | 2.2 | 8.9 | 8.1 | 0.6 | 0.1 | 0.0 |
| 739.2 | A | 1.5 | 0.7 | 3.5 | 0.0 | 0.0 | 0.0 |
| 743.4 | A | 6.1 | 5.8 | 11.7 | 0.2 | 0.1 | 0.1 |
| 747.0 | A | 69.6 | 70.2 | 100.0 | 0.0 | 0.3 | 0.0 |

The polar modes' values are for transverse waves, and a geometry that makes a longitudinal or an oblique wave would shift them.

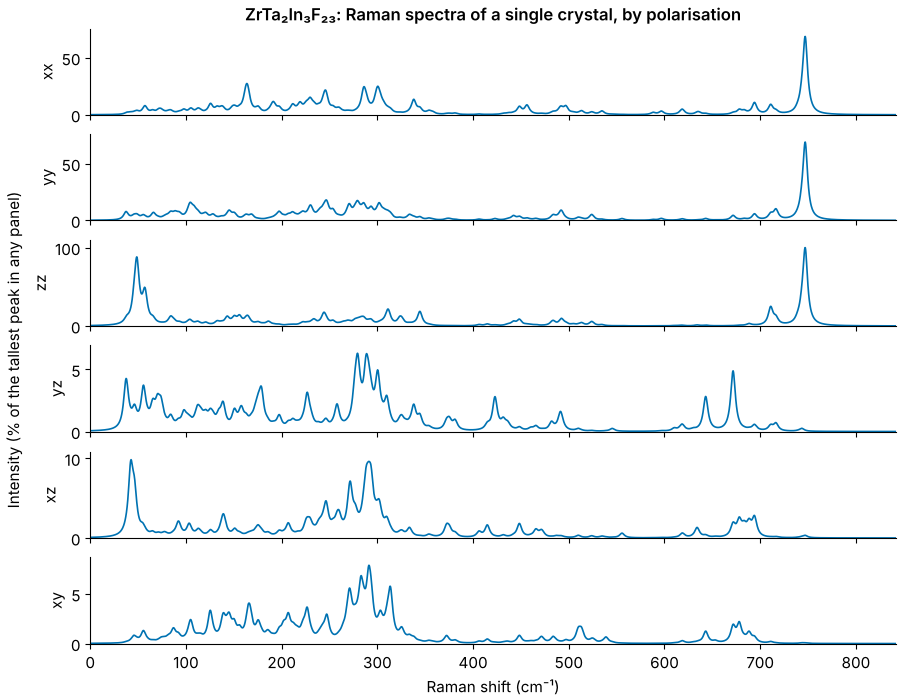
The Raman spectra of a single crystal of polymorph F2 of ZrTa2In3F23 at 532 nm and 300 K, with resonance left out. Each panel's two letters are the Cartesian axes along which the incoming and the scattered light are polarised, and each has its own scale. Lines are drawn 6 cm⁻¹ wide.
